# The vibrations of Ta4Se3O19

The nominal charges in Ta4Se3O19 are Ta +5, Se +6 and O -2. These are the harmonic vibrations of its low states, in a learned interatomic potential.

## S1, at 0.0 meV/atom

Harmonic phonons, in a supercell of 78 atoms: the mean frequency is 11.72 THz and the highest 47.33 THz.
This small supercell only interpolates most wave vectors, so imaginary modes in it are weak evidence of instability. They came out at q = (0, 0.5, 0), 2.35i THz; q = (0, 0.5, 0.5), 2.12i THz; q = (0, 0, 0.5), 1.54i THz; q = (0.5, 0, 0), 1.26i THz.
On the mesh, 1.7% of the modes came out below 0.3i THz. Imaginary modes count as real in what follows.
The zero-point energy is 73.0 meV/atom. The vibrational free energy is 41.4 meV/atom at 300 K and -173.8 at 900 K, with entropies of 2.53 and 5.39 k per atom.

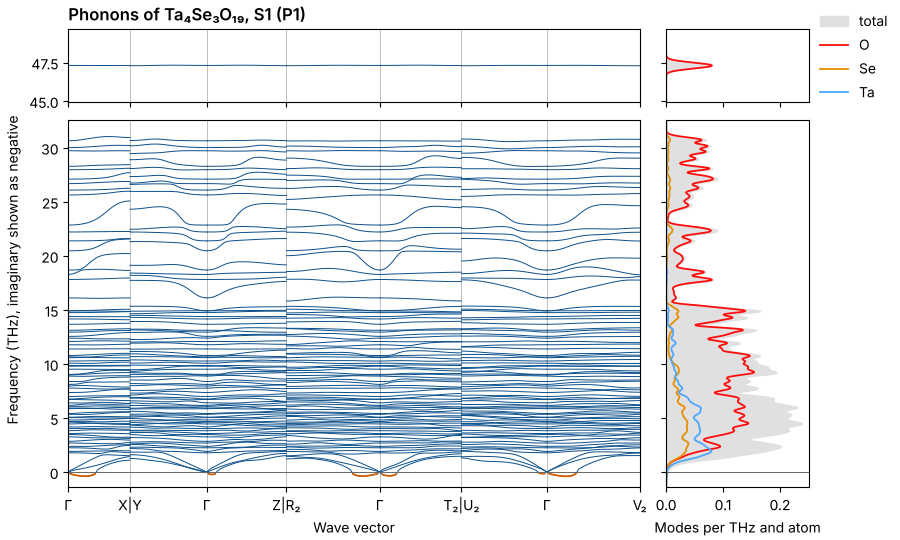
The phonon dispersion of S1, the lowest state, and its density of states by element, from finite displacements in a supercell of 832 atoms in the learned potential, with no splitting of longitudinal and transverse optical modes at Γ (the frequency axis is broken). A branch dips to 0.39i THz, but only where it is interpolated: at the wave vectors that the supercell holds, none is imaginary. The search's smaller supercell had given 2.35i THz at q = (0, 0.5, 0), which this one doesn't bear out. The top tenth of the frequency range, which ends near 47.3 THz, is 100% O by kinetic energy, and the lowest 15% of the modes are 42% O, 39% Ta and 20% Se.

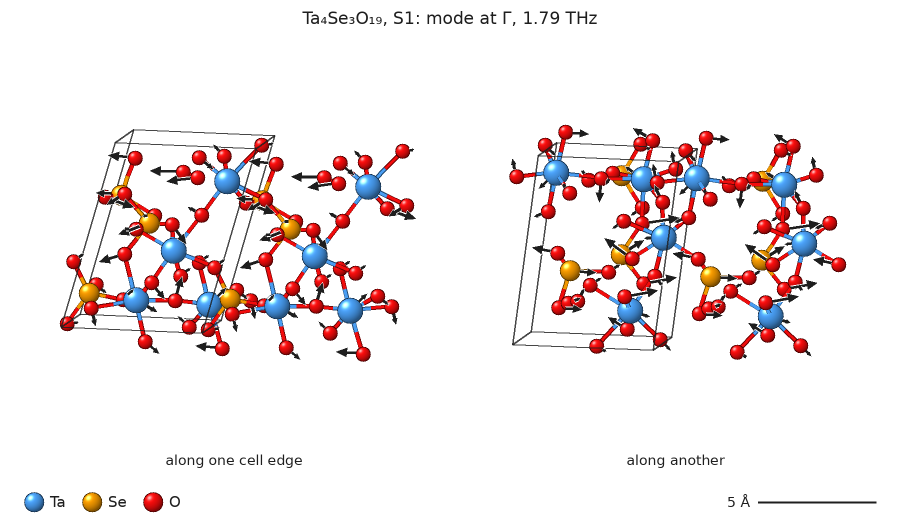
The lowest optical mode at Γ, in S1: 1.79 THz (60 cm⁻¹). By kinetic energy it is 45% O, 32% Ta and 23% Se. The arrows give the atoms' displacements, much enlarged and seen along two edges of the cell. Those under 15% of the largest are left out.

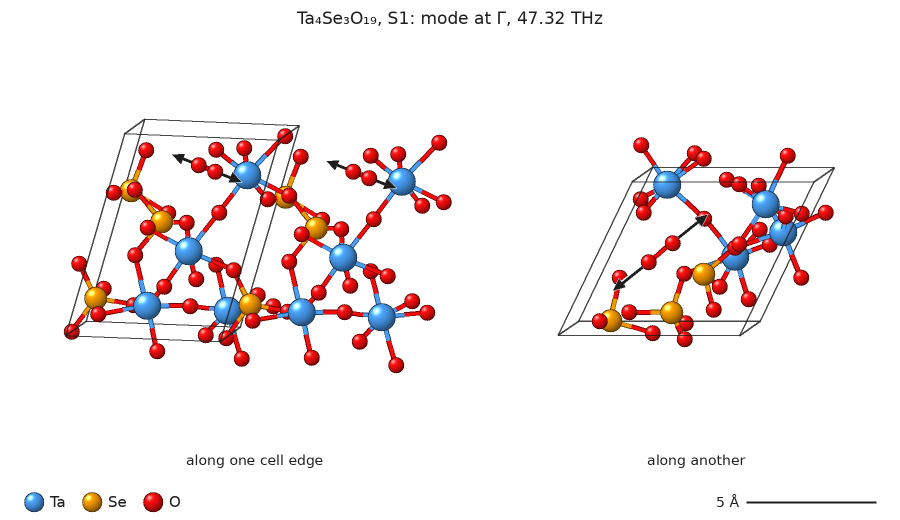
The highest mode at Γ, in S1: 47.32 THz (1578 cm⁻¹). By kinetic energy it is 100% O. The arrows give the atoms' displacements, much enlarged and seen along two edges of the cell. Those under 15% of the largest are left out.

## S2, at +6.4 meV/atom

Harmonic phonons, in a supercell of 104 atoms: the mean frequency is 11.74 THz and the highest 47.54 THz.
This small supercell only interpolates most wave vectors, so imaginary modes in it are weak evidence of instability. They came out at q = (0, 0.5, 0.5), 2.10i THz (its cell is too large to follow); q = (0.5, 0, 0.5), 1.23i THz (its cell is too large to follow); q = (0, 0.5, 0), 1.04i THz (its cell is too large to follow); q = (0.5, 0, 0), 0.92i THz (its cell is too large to follow).
On the mesh, 1.0% of the modes came out below 0.3i THz. Imaginary modes count as real in what follows.
The zero-point energy is 72.9 meV/atom. The vibrational free energy is 41.0 meV/atom at 300 K and -175.1 at 900 K, with entropies of 2.55 and 5.41 k per atom.

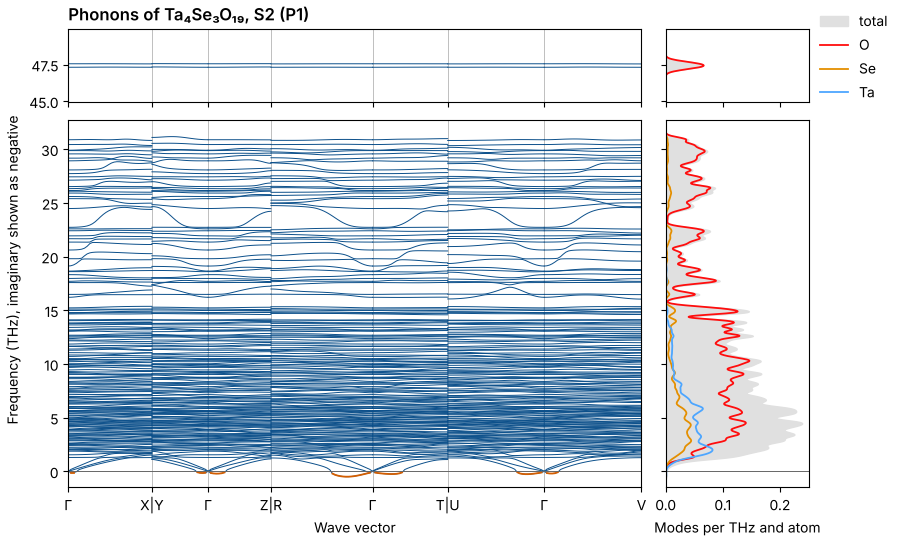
The phonon dispersion of S2, at +6.4 meV/atom, and its density of states by element, from finite displacements in a supercell of 832 atoms in the learned potential, with no splitting of longitudinal and transverse optical modes at Γ (the frequency axis is broken). A branch dips to 0.50i THz, but only where it is interpolated: at the wave vectors that the supercell holds, none is imaginary. The search's smaller supercell had given 2.10i THz at q = (0, 0.5, 0.5), which this one doesn't bear out. The top tenth of the frequency range, which ends near 47.6 THz, is 100% O by kinetic energy, and the lowest 15% of the modes are 44% O, 37% Ta and 19% Se.

## S3, at +7.0 meV/atom

Harmonic phonons, in a supercell of 78 atoms: the mean frequency is 11.71 THz and the highest 47.51 THz.
This small supercell only interpolates most wave vectors, so imaginary modes in it are weak evidence of instability. They came out at q = (0, 0.5, 0), 2.01i THz; q = (0, 0, 0.5), 1.74i THz; q = (0, 0.5, 0.5), 1.23i THz; q = (0.5, 0.5, 0.5), 0.70i THz.
On the mesh, 1.7% of the modes came out below 0.3i THz. Imaginary modes count as real in what follows.
The zero-point energy is 72.9 meV/atom. The vibrational free energy is 40.3 meV/atom at 300 K and -177.2 at 900 K, with entropies of 2.58 and 5.44 k per atom.

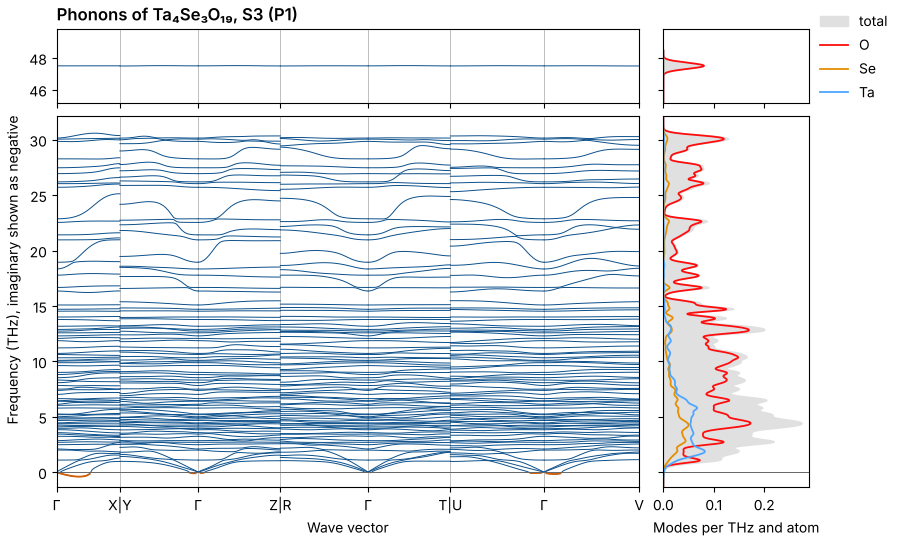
The phonon dispersion of S3, at +7.0 meV/atom, and its density of states by element, from finite displacements in a supercell of 832 atoms in the learned potential, with no splitting of longitudinal and transverse optical modes at Γ (the frequency axis is broken). A branch dips to 0.40i THz, but only where it is interpolated: at the wave vectors that the supercell holds, none is imaginary. The search's smaller supercell had given 2.01i THz at q = (0, 0.5, 0), which this one doesn't bear out. The top tenth of the frequency range, which ends near 47.5 THz, is 100% O by kinetic energy, and the lowest 15% of the modes are 44% O, 37% Ta and 18% Se.
